# Optical properties: Sc2Ti3Si3H30, polymorph S52

The nominal charges in Sc2Ti3Si3H30 are Sc +3, Ti +4, Si +4 and H -1.

It is one ordered structure, in space group P1.



### Set-up

The cell has 38 atoms, and these vectors in Å, which fix the axes x, y and z and all fractional coordinates: a₁ = (3.1486, 0.0001, 0.0017); a₂ = (0.0037, 5.6918, -0.0086); a₃ = (1.1283, 2.6969, 24.9612). The ground state is that of r²SCAN+rVV10 in VASP, at 600 eV on an 11×6×2 mesh, with 100 valence electrons.

```
       N       E                     dE             d eps       ncg     rms          rms(c)
DAV:   1    -0.221253339737E+03   -0.22125E+03   -0.49033E+01 21144   0.385E+01    0.292E+01
DAV:   2    -0.290105572541E+03   -0.68852E+02   -0.41992E+02 22264   0.231E+02    0.454E+01
DAV:   3    -0.227047234811E+03    0.63058E+02   -0.20170E+02 22190   0.106E+02    0.231E+01
DAV:   4    -0.215046825844E+03    0.12000E+02   -0.32611E+01 20376   0.405E+01    0.146E+01
DAV:   5    -0.211643572837E+03    0.34033E+01   -0.64517E+00 21256   0.161E+01    0.119E+01
DAV:   6    -0.208630562579E+03    0.30130E+01   -0.31825E+00 21648   0.112E+01    0.805E+00
DAV:   7    -0.207844597920E+03    0.78596E+00   -0.98672E-01 21664   0.621E+00    0.617E+00
DAV:   8    -0.207290649021E+03    0.55395E+00   -0.62868E-01 21672   0.463E+00    0.397E+00
DAV:   9    -0.207074550628E+03    0.21610E+00   -0.44470E-01 22176   0.450E+00    0.198E+00
DAV:  10    -0.207041921040E+03    0.32630E-01   -0.16014E-01 21400   0.252E+00    0.724E-01
DAV:  11    -0.207040514214E+03    0.14068E-02   -0.22290E-02 20512   0.114E+00    0.376E-01
DAV:  12    -0.207039373095E+03    0.11411E-02   -0.58427E-03 20952   0.448E-01    0.221E-01
DAV:  13    -0.207038799602E+03    0.57349E-03   -0.34979E-03 21672   0.340E-01    0.934E-02
DAV:  14    -0.207038790697E+03    0.89054E-05   -0.77730E-04 20808   0.169E-01    0.722E-02
DAV:  15    -0.207038769167E+03    0.21530E-04   -0.29695E-04 20656   0.125E-01    0.679E-02
DAV:  16    -0.207038688969E+03    0.80198E-04   -0.40765E-04 18320   0.128E-01    0.143E-02
DAV:  17    -0.207038691562E+03   -0.25929E-05   -0.35437E-05 13048   0.473E-02
   1 F= -.20703869E+03 E0= -.20702689E+03  d E =-.235971E-01
```

Its density was then held while many empty bands were found on other meshes. ε₂ is the sum of the squared dipoles of all the vertical transitions at each energy, broadened by Gaussians of 0.2 eV, and ε₁ follows from it by the Kramers–Kronig relation. This treats electrons and holes as independent, so it has no excitons, no local fields and no transitions that need a phonon. These are the optical run's main settings.

```
ENCUT = 600
NBANDS = 186
ISMEAR = 0
SIGMA = 0.2
METAGGA = R2SCAN
LUSE_VDW = True
BPARAM = 11.95
CPARAM = 0.0093
ICHARG = 11
LOPTICS = True
OMEGAMAX = 120
NEDOS = 12001
CSHIFT = 0.01
```

### Convergence

Bands cross the Fermi level, so there is no gap, and the free electrons screen light with a plasma energy ωp, which their velocities at the Fermi level set. The run has no spin. Magnetic order or a larger cell, which it doesn't allow, could open a gap. A run is complete up to its top band's lowest level, measured from the Fermi level, and VASP rounds the number of bands up to suit its processors.

On the 15×9×2 mesh VASP gives this tensor of ωp², in eV²:

```
 plasma frequency squared (from intraband transitions)
       5.409      -0.007       0.003
      -0.007       0.851      -0.001
       0.003      -0.001       0.000
```

On the 16×9×2 mesh VASP gives this tensor of ωp², in eV²:

```
 plasma frequency squared (from intraband transitions)
       5.678      -0.007       0.003
      -0.007       0.831      -0.001
       0.003      -0.001       0.000
```

On the 17×10×2 mesh VASP gives this tensor of ωp², in eV²:

```
 plasma frequency squared (from intraband transitions)
       5.714      -0.007       0.003
      -0.007       0.804      -0.001
       0.003      -0.001       0.000
```

| Mesh | Distinct points | Bands | Complete to (eV) | ωp² along x (eV²) | Along y | Along z |
| --- | --- | --- | --- | --- | --- | --- |
| 15×9×2 | 136 | 192 | 22.34 | 5.41 | 0.85 | 0.00 |
| 16×9×2 | 146 | 192 | 22.4 | 5.68 | 0.83 | 0.00 |
| 17×10×2 | 172 | 192 | 22.35 | 5.71 | 0.80 | 0.00 |

A metal's sums are rough, so the meshes are averaged. The free electrons add −ωp² / (ω (ω + iγ)) to the tensor, with an assumed damping γ of 0.1 eV. VASP's mean ωp² is 2.143 eV², whose root is 1.46 eV. That is rough, and its filling is smeared by 0.2 eV. The calculation of the carriers, which interpolates the bands to a far denser mesh, gave principal plasma energies of under 0.01, 0.880 and 2.400 eV. Those are used from here on, along their own axes: under 0.01 eV along (0.00, 0.00, 1.00), 0.880 eV along (0.00, 1.00, 0.00) and 2.400 eV along (1.00, 0.00, 0.00).

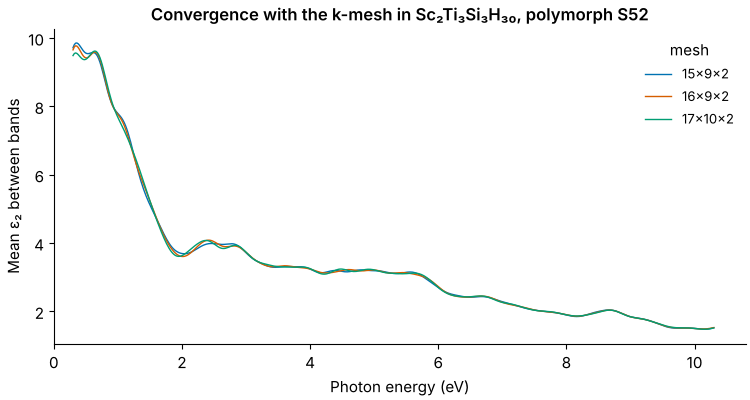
The mean ε₂ of transitions between bands on each k-mesh, as calculated, with no shift and no further smoothing.

### The spectrum

 These are rows of VASP's imaginary part, every 0.1 eV and then every 0.5, on the 17×10×2 mesh, which has only the transitions between bands.

```
  frequency dependent IMAGINARY DIELECTRIC FUNCTION (independent particle, no local field effects) density-density
     E(ev)      X         Y         Z
    0.100000    7.855215    6.357721    0.551841
    0.200000   13.442619   10.003416    1.254296
    0.300000   15.423723   10.925578    2.123276
    0.400000   14.506407   10.838117    3.083321
    0.500000   12.948537   11.233590    3.951474
    0.600000   12.030819   12.211885    4.494877
    0.700000   11.353673   12.444946    4.753610
    0.800000   10.553865   11.094816    5.049731
    0.900000    9.866604    9.081521    5.564818
    1.000000    9.317058    7.615735    6.100951
    1.100000    8.662946    6.875181    6.325454
    1.200000    7.927680    6.503527    6.125433
    1.300000    7.249449    6.217071    5.604663
    1.400000    6.560348    5.893329    4.954628
    1.500000    5.824109    5.547975    4.338202
    1.600000    5.129459    5.241829    3.752276
    1.700000    4.517214    4.968849    3.200423
    1.800000    4.025187    4.672445    2.837405
    1.900000    3.708073    4.418122    2.781623
    2.000000    3.557564    4.315883    3.024526
    2.100000    3.525058    4.280556    3.481674
    2.200000    3.548617    4.225158    3.985108
    2.300000    3.562417    4.243504    4.321966
    2.400000    3.505662    4.340625    4.373141
    2.500000    3.373964    4.334433    4.225663
    2.600000    3.296912    4.179586    4.100373
    2.700000    3.384892    4.081734    4.111558
    2.800000    3.521440    4.108755    4.159183
    2.900000    3.549323    4.042681    4.098920
    3.000000    3.506990    3.770265    3.920898
    3.100000    3.497387    3.435627    3.730820
    3.200000    3.508091    3.179104    3.645275
    3.300000    3.478675    3.019318    3.664923
    3.400000    3.432683    2.938287    3.655107
    3.500000    3.435753    2.945935    3.548650
    3.600000    3.439824    3.041110    3.430097
    3.700000    3.317251    3.183739    3.391476
    3.800000    3.090193    3.351979    3.441961
    3.900000    2.896359    3.501902    3.494713
    4.000000    2.781600    3.536326    3.442107
    4.100000    2.733030    3.435966    3.301346
    4.200000    2.754577    3.310258    3.213811
    4.300000    2.822590    3.289699    3.262922
    4.400000    2.884362    3.388619    3.356175
    4.500000    2.895988    3.470621    3.351344
    4.600000    2.871189    3.449127    3.263408
    4.700000    2.877233    3.400251    3.227699
    4.800000    2.954711    3.367982    3.281657
    4.900000    3.082346    3.283816    3.336968
    5.000000    3.200344    3.123320    3.323056
    5.100000    3.276092    2.990019    3.228233
    5.200000    3.328115    2.992518    3.065052
    5.300000    3.369733    3.102407    2.868979
    5.400000    3.408541    3.210496    2.691126
    5.500000    3.451729    3.273008    2.593983
    5.600000    3.475858    3.286719    2.603589
    5.700000    3.450587    3.198899    2.664083
    5.800000    3.348287    2.998483    2.704096
    5.900000    3.160552    2.774387    2.674811
    6.000000    2.954990    2.600906    2.552274
    6.100000    2.821545    2.488819    2.383606
    6.200000    2.762425    2.431760    2.254233
    6.300000    2.713164    2.418586    2.202337
    6.400000    2.635495    2.436344    2.211557
    6.500000    2.550823    2.482498    2.254940
    6.600000    2.485203    2.545102    2.311269
    6.700000    2.423177    2.587118    2.336829
    6.800000    2.346382    2.578852    2.284905
    6.900000    2.267499    2.530550    2.181011
    7.000000    2.205318    2.475012    2.112456
    7.100000    2.141055    2.425745    2.120028
    7.200000    2.035614    2.374429    2.157314
    7.300000    1.904963    2.326262    2.167335
    7.400000    1.806675    2.290122    2.135811
    7.500000    1.755567    2.260667    2.091264
    7.600000    1.715030    2.243691    2.081929
    7.700000    1.658587    2.239060    2.108065
    7.800000    1.598577    2.221069    2.120338
    7.900000    1.553176    2.176211    2.097085
    8.000000    1.524655    2.118413    2.058574
    8.100000    1.510202    2.069289    2.036265
    8.200000    1.494240    2.052098    2.059119
    8.300000    1.453167    2.080610    2.137524
    8.400000    1.398349    2.139186    2.247396
    8.500000    1.375835    2.199940    2.351085
    8.600000    1.406662    2.235396    2.426192
    8.700000    1.458947    2.211809    2.439048
    8.800000    1.489621    2.132218    2.347103
    8.900000    1.482482    2.060935    2.180319
    9.000000    1.445129    2.047697    2.037832
    9.100000    1.399407    2.058472    1.967171
    9.200000    1.365681    2.031434    1.926952
    9.300000    1.348392    1.956221    1.872053
    9.400000    1.340319    1.855295    1.801830
    9.500000    1.334934    1.749430    1.728577
    9.600000    1.334203    1.664516    1.660438
    9.700000    1.341043    1.622631    1.614142
    9.800000    1.345178    1.616253    1.600121
    9.900000    1.333621    1.614000    1.603488
   10.000000    1.313778    1.592828    1.598624
   10.100000    1.312166    1.559903    1.575885
   10.200000    1.352535    1.538390    1.559229
   10.300000    1.435113    1.537864    1.580384
   10.500000    1.634441    1.634034    1.715281
   11.000000    2.381950    2.415406    2.437211
   11.500000    2.693431    2.345477    2.536644
   12.000000    1.946565    1.645706    1.853864
   12.500000    1.368600    1.327149    1.339109
   13.000000    1.087011    1.046454    1.011086
   13.500000    0.920051    0.944583    0.933391
   14.000000    0.861352    0.764190    0.857764
   14.500000    0.811013    0.707342    0.714231
   15.000000    0.755297    0.701348    0.626454
   15.500000    0.653016    0.631336    0.628243
   16.000000    0.585180    0.571731    0.595026
   16.500000    0.537118    0.517323    0.528231
   17.000000    0.464210    0.468910    0.479830
   17.500000    0.417610    0.431908    0.440837
   18.000000    0.382437    0.416586    0.409423
   18.500000    0.339193    0.400794    0.386040
   19.000000    0.302961    0.352719    0.346971
   19.500000    0.271629    0.310703    0.318528
   20.000000    0.258783    0.268263    0.285990
   20.500000    0.240734    0.240775    0.266678
   21.000000    0.227249    0.218047    0.244840
   21.500000    0.211667    0.191502    0.224562
   22.000000    0.189879    0.166665    0.199393
```

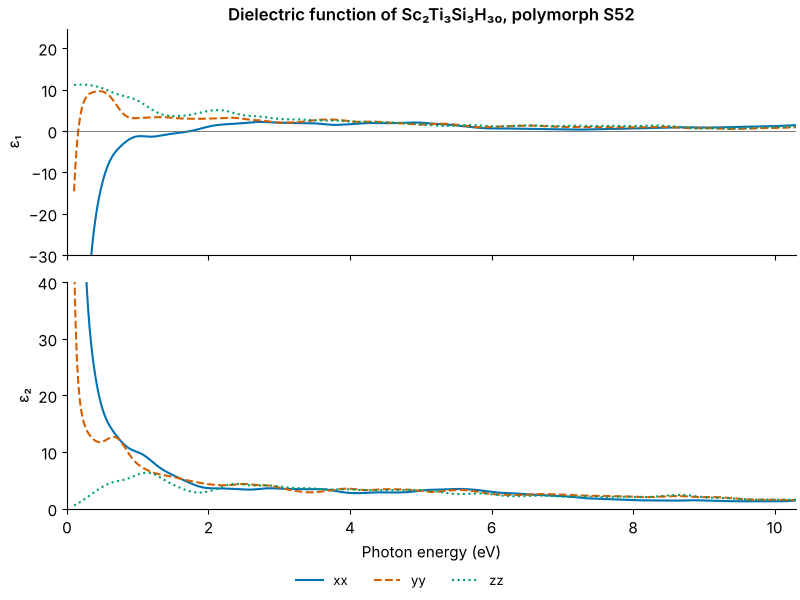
The real (top) and imaginary (bottom) diagonal parts of the dielectric tensor from independent transitions in r²SCAN+rVV10, with the free electrons' term. It is drawn from 0.1 eV, with the scales cut.

The table gives the tensor that results, in the axes above, each value as a mean over 0.02 eV. The complex index is n + ik = √ε, the absorption coefficient is α = 4πk/λ, and the reflectance face on is |(√ε − 1)/(√ε + 1)|². In the table n, k and α are those of the mean of the tensor's diagonal, and R is the mean over its three principal polarisations.

| Energy (eV) | ε₁ xx | ε₁ yy | ε₁ zz | ε₂ xx | ε₂ yy | ε₂ zz | n | k | α (1/µm) | R (%) |
| --- | --- | --- | --- | --- | --- | --- | --- | --- | --- | --- |
| 0.2 | -91.49 | 4.67 | 11.18 | 71.39 | 17.45 | 1.29 | 2.647 | 5.676 | 11.51 | 55.3 |
| 0.3 | -40.23 | 8.72 | 11.11 | 35.11 | 13.38 | 2.15 | 2.387 | 3.535 | 10.75 | 51.2 |
| 0.4 | -21.53 | 9.49 | 10.82 | 23.50 | 12.01 | 3.04 | 2.495 | 2.575 | 10.44 | 48.3 |
| 0.5 | -12.53 | 9.53 | 10.31 | 17.70 | 11.83 | 3.85 | 2.629 | 2.116 | 10.72 | 45.7 |
| 0.6 | -7.47 | 8.50 | 9.63 | 14.71 | 12.47 | 4.47 | 2.710 | 1.947 | 11.84 | 43.4 |
| 0.7 | -4.74 | 6.24 | 8.95 | 12.89 | 12.54 | 4.83 | 2.660 | 1.896 | 13.45 | 41.5 |
| 0.8 | -3.06 | 4.09 | 8.44 | 11.44 | 11.18 | 5.09 | 2.542 | 1.817 | 14.73 | 39.4 |
| 0.9 | -1.84 | 3.16 | 8.00 | 10.50 | 9.26 | 5.50 | 2.458 | 1.713 | 15.63 | 37.2 |
| 1.0 | -1.28 | 3.11 | 7.32 | 9.99 | 7.87 | 6.02 | 2.406 | 1.654 | 16.77 | 35.5 |
| 1.1 | -1.31 | 3.21 | 6.31 | 9.35 | 7.04 | 6.35 | 2.323 | 1.631 | 18.19 | 34.4 |
| 1.2 | -1.38 | 3.28 | 5.18 | 8.36 | 6.46 | 6.22 | 2.209 | 1.587 | 19.31 | 33.1 |
| 1.3 | -1.19 | 3.35 | 4.27 | 7.35 | 6.09 | 5.66 | 2.105 | 1.512 | 19.92 | 31.4 |
| 1.4 | -0.89 | 3.31 | 3.77 | 6.56 | 5.86 | 4.92 | 2.025 | 1.427 | 20.25 | 29.5 |
| 1.5 | -0.63 | 3.16 | 3.60 | 5.92 | 5.62 | 4.25 | 1.961 | 1.342 | 20.40 | 27.7 |
| 1.6 | -0.41 | 3.03 | 3.60 | 5.33 | 5.31 | 3.70 | 1.908 | 1.252 | 20.30 | 25.9 |
| 1.7 | -0.16 | 2.96 | 3.76 | 4.75 | 5.02 | 3.22 | 1.876 | 1.154 | 19.88 | 24.2 |
| 1.8 | 0.18 | 2.93 | 4.10 | 4.22 | 4.76 | 2.91 | 1.876 | 1.056 | 19.27 | 22.5 |
| 1.9 | 0.61 | 2.93 | 4.50 | 3.82 | 4.52 | 2.87 | 1.909 | 0.979 | 18.86 | 21.2 |
| 2.0 | 1.05 | 2.98 | 4.83 | 3.63 | 4.33 | 3.06 | 1.958 | 0.938 | 19.01 | 20.4 |
| 2.1 | 1.37 | 3.04 | 5.02 | 3.59 | 4.20 | 3.42 | 2.003 | 0.932 | 19.84 | 20.3 |
| 2.2 | 1.56 | 3.13 | 4.97 | 3.57 | 4.13 | 3.89 | 2.031 | 0.952 | 21.23 | 20.4 |
| 2.3 | 1.68 | 3.19 | 4.62 | 3.53 | 4.18 | 4.29 | 2.033 | 0.984 | 22.94 | 20.6 |
| 2.4 | 1.78 | 3.13 | 4.14 | 3.47 | 4.31 | 4.40 | 2.009 | 1.010 | 24.58 | 20.5 |
| 2.5 | 1.90 | 2.91 | 3.78 | 3.40 | 4.38 | 4.27 | 1.974 | 1.017 | 25.77 | 20.2 |
| 2.6 | 2.06 | 2.69 | 3.63 | 3.38 | 4.28 | 4.13 | 1.951 | 1.008 | 26.55 | 19.9 |
| 2.7 | 2.17 | 2.57 | 3.52 | 3.47 | 4.18 | 4.11 | 1.942 | 1.009 | 27.61 | 19.8 |
| 2.8 | 2.16 | 2.42 | 3.34 | 3.59 | 4.13 | 4.14 | 1.922 | 1.028 | 29.17 | 20.0 |
| 2.9 | 2.05 | 2.19 | 3.09 | 3.61 | 4.00 | 4.08 | 1.877 | 1.038 | 30.51 | 19.8 |
| 3.0 | 1.99 | 2.02 | 2.90 | 3.55 | 3.73 | 3.92 | 1.829 | 1.021 | 31.04 | 19.2 |
| 3.1 | 1.97 | 2.00 | 2.82 | 3.50 | 3.44 | 3.75 | 1.801 | 0.990 | 31.10 | 18.5 |
| 3.2 | 1.95 | 2.06 | 2.81 | 3.48 | 3.21 | 3.65 | 1.790 | 0.963 | 31.24 | 17.9 |
| 3.3 | 1.92 | 2.18 | 2.78 | 3.46 | 3.02 | 3.64 | 1.785 | 0.944 | 31.57 | 17.5 |
| 3.4 | 1.89 | 2.38 | 2.69 | 3.44 | 2.90 | 3.63 | 1.785 | 0.931 | 32.07 | 17.3 |
| 3.5 | 1.84 | 2.59 | 2.58 | 3.46 | 2.91 | 3.57 | 1.787 | 0.927 | 32.89 | 17.3 |
| 3.6 | 1.69 | 2.73 | 2.52 | 3.46 | 3.04 | 3.47 | 1.783 | 0.931 | 33.99 | 17.4 |
| 3.7 | 1.53 | 2.77 | 2.51 | 3.32 | 3.21 | 3.41 | 1.773 | 0.935 | 35.05 | 17.5 |
| 3.8 | 1.47 | 2.72 | 2.50 | 3.10 | 3.39 | 3.42 | 1.763 | 0.937 | 36.08 | 17.4 |
| 3.9 | 1.53 | 2.56 | 2.43 | 2.91 | 3.53 | 3.45 | 1.749 | 0.942 | 37.23 | 17.3 |
| 4.0 | 1.65 | 2.34 | 2.30 | 2.79 | 3.53 | 3.42 | 1.726 | 0.941 | 38.14 | 17.0 |
| 4.1 | 1.78 | 2.20 | 2.23 | 2.75 | 3.41 | 3.34 | 1.710 | 0.926 | 38.48 | 16.6 |
| 4.2 | 1.88 | 2.19 | 2.21 | 2.79 | 3.30 | 3.28 | 1.711 | 0.912 | 38.83 | 16.3 |
| 4.3 | 1.92 | 2.23 | 2.20 | 2.86 | 3.31 | 3.27 | 1.719 | 0.915 | 39.88 | 16.4 |
| 4.4 | 1.89 | 2.21 | 2.15 | 2.89 | 3.38 | 3.29 | 1.717 | 0.929 | 41.45 | 16.7 |
| 4.5 | 1.87 | 2.10 | 2.08 | 2.88 | 3.44 | 3.29 | 1.703 | 0.941 | 42.92 | 16.8 |
| 4.6 | 1.89 | 1.97 | 2.01 | 2.86 | 3.45 | 3.28 | 1.689 | 0.946 | 44.11 | 16.8 |
| 4.7 | 1.94 | 1.85 | 1.96 | 2.87 | 3.42 | 3.29 | 1.679 | 0.951 | 45.30 | 16.9 |
| 4.8 | 2.00 | 1.73 | 1.86 | 2.92 | 3.37 | 3.31 | 1.669 | 0.960 | 46.69 | 17.0 |
| 4.9 | 2.04 | 1.61 | 1.73 | 3.04 | 3.28 | 3.32 | 1.655 | 0.971 | 48.24 | 17.2 |
| 5.0 | 1.99 | 1.54 | 1.59 | 3.20 | 3.14 | 3.29 | 1.635 | 0.982 | 49.74 | 17.3 |
| 5.1 | 1.86 | 1.59 | 1.43 | 3.32 | 3.00 | 3.21 | 1.612 | 0.985 | 50.94 | 17.3 |
| 5.2 | 1.73 | 1.70 | 1.29 | 3.36 | 2.97 | 3.08 | 1.594 | 0.984 | 51.87 | 17.2 |
| 5.3 | 1.62 | 1.75 | 1.21 | 3.39 | 3.08 | 2.88 | 1.582 | 0.986 | 52.95 | 17.2 |
| 5.4 | 1.51 | 1.68 | 1.24 | 3.45 | 3.22 | 2.70 | 1.570 | 0.994 | 54.39 | 17.3 |
| 5.5 | 1.34 | 1.51 | 1.34 | 3.49 | 3.30 | 2.60 | 1.553 | 1.007 | 56.15 | 17.5 |
| 5.6 | 1.14 | 1.30 | 1.42 | 3.47 | 3.30 | 2.60 | 1.527 | 1.023 | 58.06 | 17.8 |
| 5.7 | 0.96 | 1.08 | 1.42 | 3.41 | 3.19 | 2.66 | 1.491 | 1.034 | 59.73 | 18.0 |
| 5.8 | 0.79 | 0.94 | 1.35 | 3.30 | 2.98 | 2.70 | 1.448 | 1.034 | 60.76 | 18.0 |
| 5.9 | 0.66 | 0.91 | 1.23 | 3.14 | 2.77 | 2.68 | 1.404 | 1.019 | 60.95 | 17.7 |
| 6.0 | 0.60 | 0.97 | 1.11 | 2.97 | 2.60 | 2.56 | 1.368 | 0.990 | 60.22 | 17.0 |
| 6.1 | 0.60 | 1.04 | 1.09 | 2.84 | 2.50 | 2.38 | 1.350 | 0.954 | 59.00 | 16.1 |
| 6.2 | 0.60 | 1.12 | 1.16 | 2.78 | 2.45 | 2.25 | 1.347 | 0.925 | 58.14 | 15.4 |
| 6.3 | 0.56 | 1.18 | 1.26 | 2.72 | 2.42 | 2.21 | 1.350 | 0.907 | 57.94 | 15.1 |
| 6.4 | 0.51 | 1.24 | 1.33 | 2.64 | 2.42 | 2.22 | 1.353 | 0.897 | 58.18 | 14.9 |
| 6.5 | 0.49 | 1.28 | 1.36 | 2.54 | 2.47 | 2.26 | 1.357 | 0.893 | 58.84 | 14.9 |
| 6.6 | 0.49 | 1.27 | 1.34 | 2.47 | 2.54 | 2.30 | 1.357 | 0.899 | 60.14 | 15.1 |
| 6.7 | 0.47 | 1.20 | 1.27 | 2.42 | 2.59 | 2.32 | 1.344 | 0.909 | 61.73 | 15.3 |
| 6.8 | 0.44 | 1.11 | 1.20 | 2.36 | 2.58 | 2.28 | 1.321 | 0.912 | 62.83 | 15.3 |
| 6.9 | 0.41 | 1.03 | 1.17 | 2.29 | 2.54 | 2.19 | 1.297 | 0.901 | 63.05 | 15.1 |
| 7.0 | 0.38 | 0.99 | 1.21 | 2.22 | 2.48 | 2.12 | 1.282 | 0.886 | 62.86 | 14.8 |
| 7.1 | 0.34 | 0.96 | 1.27 | 2.14 | 2.42 | 2.12 | 1.273 | 0.874 | 62.89 | 14.6 |
| 7.2 | 0.31 | 0.94 | 1.28 | 2.02 | 2.37 | 2.15 | 1.262 | 0.864 | 63.04 | 14.5 |
| 7.3 | 0.34 | 0.94 | 1.24 | 1.89 | 2.33 | 2.17 | 1.252 | 0.851 | 62.99 | 14.1 |
| 7.4 | 0.40 | 0.94 | 1.20 | 1.81 | 2.29 | 2.14 | 1.244 | 0.837 | 62.78 | 13.7 |
| 7.5 | 0.45 | 0.94 | 1.20 | 1.76 | 2.27 | 2.09 | 1.240 | 0.823 | 62.55 | 13.3 |
| 7.6 | 0.46 | 0.93 | 1.24 | 1.72 | 2.25 | 2.07 | 1.239 | 0.812 | 62.56 | 13.0 |
| 7.7 | 0.48 | 0.92 | 1.25 | 1.66 | 2.23 | 2.10 | 1.238 | 0.806 | 62.92 | 12.9 |
| 7.8 | 0.52 | 0.89 | 1.22 | 1.60 | 2.21 | 2.12 | 1.233 | 0.801 | 63.33 | 12.7 |
| 7.9 | 0.57 | 0.87 | 1.19 | 1.55 | 2.18 | 2.10 | 1.226 | 0.792 | 63.43 | 12.4 |
| 8.0 | 0.61 | 0.86 | 1.18 | 1.51 | 2.13 | 2.06 | 1.221 | 0.778 | 63.09 | 12.0 |
| 8.1 | 0.67 | 0.88 | 1.22 | 1.48 | 2.08 | 2.03 | 1.225 | 0.762 | 62.55 | 11.6 |
| 8.2 | 0.71 | 0.92 | 1.28 | 1.48 | 2.06 | 2.05 | 1.238 | 0.752 | 62.48 | 11.3 |
| 8.3 | 0.73 | 0.97 | 1.32 | 1.46 | 2.08 | 2.14 | 1.254 | 0.754 | 63.45 | 11.4 |
| 8.4 | 0.76 | 0.98 | 1.30 | 1.44 | 2.13 | 2.25 | 1.264 | 0.767 | 65.32 | 11.6 |
| 8.5 | 0.80 | 0.94 | 1.21 | 1.42 | 2.19 | 2.35 | 1.266 | 0.785 | 67.64 | 11.9 |
| 8.6 | 0.86 | 0.86 | 1.08 | 1.43 | 2.23 | 2.42 | 1.258 | 0.806 | 70.29 | 12.4 |
| 8.7 | 0.88 | 0.75 | 0.90 | 1.46 | 2.22 | 2.43 | 1.235 | 0.825 | 72.75 | 12.9 |
| 8.8 | 0.87 | 0.68 | 0.72 | 1.49 | 2.14 | 2.35 | 1.201 | 0.829 | 73.93 | 13.1 |
| 8.9 | 0.84 | 0.67 | 0.62 | 1.49 | 2.06 | 2.18 | 1.173 | 0.815 | 73.49 | 12.8 |
| 9.0 | 0.82 | 0.69 | 0.62 | 1.45 | 2.04 | 2.04 | 1.159 | 0.795 | 72.55 | 12.4 |
| 9.1 | 0.83 | 0.66 | 0.66 | 1.40 | 2.06 | 1.96 | 1.153 | 0.784 | 72.27 | 12.1 |
| 9.2 | 0.86 | 0.58 | 0.67 | 1.37 | 2.04 | 1.93 | 1.143 | 0.777 | 72.43 | 12.0 |
| 9.3 | 0.90 | 0.51 | 0.65 | 1.34 | 1.96 | 1.88 | 1.128 | 0.765 | 72.15 | 11.8 |
| 9.4 | 0.93 | 0.48 | 0.64 | 1.33 | 1.86 | 1.80 | 1.115 | 0.746 | 71.09 | 11.4 |
| 9.5 | 0.98 | 0.49 | 0.66 | 1.32 | 1.74 | 1.73 | 1.108 | 0.720 | 69.36 | 10.9 |
| 9.6 | 1.02 | 0.55 | 0.70 | 1.32 | 1.65 | 1.66 | 1.113 | 0.694 | 67.49 | 10.2 |
| 9.7 | 1.05 | 0.63 | 0.76 | 1.33 | 1.62 | 1.61 | 1.127 | 0.674 | 66.28 | 9.6 |
| 9.8 | 1.08 | 0.69 | 0.82 | 1.33 | 1.62 | 1.60 | 1.142 | 0.664 | 66.00 | 9.3 |
| 9.9 | 1.11 | 0.71 | 0.86 | 1.33 | 1.62 | 1.60 | 1.152 | 0.658 | 66.02 | 9.1 |
| 10.0 | 1.16 | 0.72 | 0.89 | 1.31 | 1.60 | 1.60 | 1.160 | 0.648 | 65.64 | 8.9 |
| 10.1 | 1.24 | 0.76 | 0.93 | 1.32 | 1.56 | 1.57 | 1.174 | 0.633 | 64.75 | 8.6 |
| 10.2 | 1.33 | 0.83 | 1.00 | 1.36 | 1.54 | 1.56 | 1.199 | 0.620 | 64.12 | 8.3 |
| 10.5 | 1.47 | 1.10 | 1.21 | 1.64 | 1.63 | 1.72 | 1.293 | 0.643 | 68.44 | 8.9 |
| 11.0 | 1.49 | 1.00 | 1.15 | 2.38 | 2.42 | 2.43 | 1.399 | 0.862 | 96.14 | 14.0 |
| 11.5 | 0.20 | -0.16 | 0.09 | 2.71 | 2.35 | 2.54 | 1.135 | 1.116 | 130.02 | 21.9 |
| 12.0 | -0.31 | -0.23 | -0.28 | 1.94 | 1.64 | 1.85 | 0.883 | 1.026 | 124.78 | 23.2 |
| 12.5 | -0.24 | -0.19 | -0.30 | 1.38 | 1.33 | 1.34 | 0.751 | 0.898 | 113.77 | 22.4 |
| 13.0 | -0.13 | -0.13 | -0.14 | 1.09 | 1.05 | 1.01 | 0.680 | 0.773 | 101.79 | 20.5 |
| 13.5 | 0.02 | -0.06 | 0.04 | 0.92 | 0.94 | 0.93 | 0.685 | 0.681 | 93.25 | 17.1 |
| 14.0 | 0.12 | 0.07 | 0.07 | 0.86 | 0.76 | 0.86 | 0.675 | 0.611 | 86.64 | 15.1 |
| 14.5 | 0.18 | 0.19 | 0.11 | 0.81 | 0.70 | 0.71 | 0.676 | 0.549 | 80.62 | 13.1 |
| 15.0 | 0.18 | 0.21 | 0.24 | 0.76 | 0.70 | 0.63 | 0.685 | 0.508 | 77.24 | 11.5 |
| 15.5 | 0.18 | 0.22 | 0.28 | 0.65 | 0.63 | 0.63 | 0.672 | 0.474 | 74.53 | 11.0 |
| 16.0 | 0.24 | 0.26 | 0.30 | 0.58 | 0.57 | 0.59 | 0.674 | 0.432 | 70.13 | 9.9 |
| 16.5 | 0.27 | 0.30 | 0.30 | 0.54 | 0.52 | 0.53 | 0.667 | 0.396 | 66.25 | 9.1 |
| 17.0 | 0.29 | 0.33 | 0.35 | 0.47 | 0.47 | 0.48 | 0.669 | 0.353 | 60.84 | 8.1 |
| 17.5 | 0.33 | 0.37 | 0.37 | 0.42 | 0.43 | 0.44 | 0.677 | 0.317 | 56.23 | 7.0 |
| 18.0 | 0.37 | 0.40 | 0.41 | 0.38 | 0.42 | 0.41 | 0.691 | 0.292 | 53.33 | 6.2 |
| 18.5 | 0.39 | 0.40 | 0.43 | 0.34 | 0.40 | 0.39 | 0.693 | 0.271 | 50.78 | 5.7 |
| 19.0 | 0.43 | 0.41 | 0.44 | 0.30 | 0.35 | 0.34 | 0.696 | 0.239 | 46.06 | 5.1 |
| 19.5 | 0.47 | 0.43 | 0.47 | 0.27 | 0.31 | 0.32 | 0.708 | 0.213 | 42.06 | 4.4 |
| 20.0 | 0.50 | 0.46 | 0.50 | 0.26 | 0.27 | 0.29 | 0.720 | 0.188 | 38.10 | 3.8 |
| 20.5 | 0.53 | 0.49 | 0.52 | 0.24 | 0.24 | 0.27 | 0.735 | 0.170 | 35.26 | 3.3 |
| 21.0 | 0.55 | 0.51 | 0.54 | 0.23 | 0.22 | 0.24 | 0.747 | 0.154 | 32.69 | 2.9 |
| 21.5 | 0.57 | 0.53 | 0.56 | 0.21 | 0.19 | 0.23 | 0.756 | 0.139 | 30.22 | 2.5 |
| 22.0 | 0.59 | 0.57 | 0.57 | 0.19 | 0.17 | 0.20 | 0.769 | 0.121 | 26.90 | 2.2 |

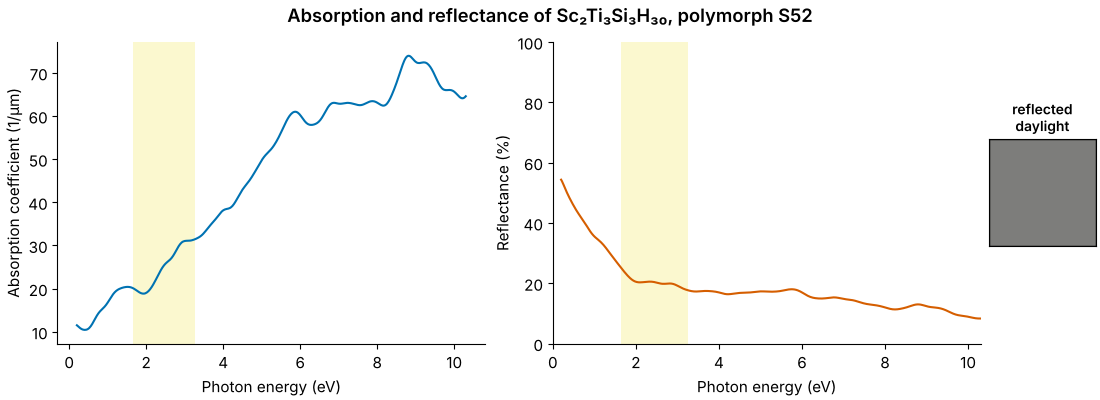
The absorption coefficient of the mean permittivity (left), and the reflectance face on as a mean over polarisations, smoothed by 0.05 eV (middle). Yellow marks the visible range. The square is the colour of reflected daylight.

Reflected daylight has the CIELAB coordinates L* 52, a* 0, b* 1, which is grey.

### Energy loss and films

A fast electron loses energy in proportion to −Im(1/ε), which peaks at a plasmon, where ε₁ passes through zero. A peak at which ε₁ stays far from zero comes from transitions between bands, and the main plasmon can lie above the range shown. Local fields, which are left out, move such peaks.

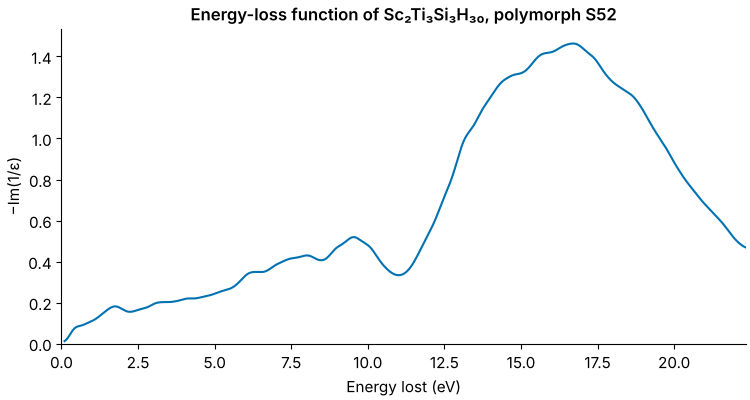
The loss function of the mean permittivity, as fast electrons would see it at small angles, smoothed by 0.1 eV.

| Peak (eV) | −Im(1/ε) | ε₁ there | ε₂ there |
| --- | --- | --- | --- |
| 9.54 | 0.52 | 0.73 | 1.57 |
| 16.70 | 1.46 | 0.30 | 0.51 |

A free-standing film of thickness d passes the share |(1 − r²) e^(iδ) / (1 − r² e^(2iδ))|² of the light, with r = (√ε − 1)/(√ε + 1) and δ = 2π √ε d/λ. The table gives it in %, for the mean permittivity.

| Wavelength (nm) | 5 nm | 20 nm | 50 nm |
| --- | --- | --- | --- |
| 193 | 69.7 | 30.0 | 5.8 |
| 248 | 69.0 | 30.5 | 7.9 |
| 355 | 75.9 | 39.9 | 16.4 |
| 405 | 76.8 | 41.0 | 17.3 |
| 486 | 78.4 | 43.5 | 19.9 |
| 589 | 82.5 | 50.5 | 25.8 |
| 656 | 84.1 | 53.8 | 28.2 |
| 1064 | 81.6 | 49.1 | 23.5 |
| 1550 | 83.6 | 52.8 | 26.8 |
| 2500 | 87.3 | 60.9 | 34.5 |

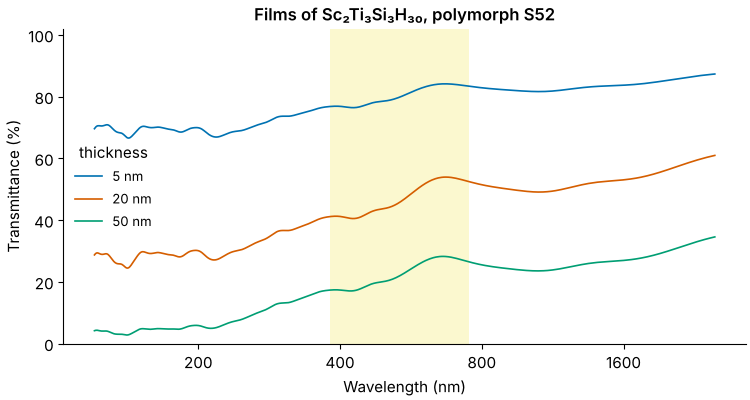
The transmittance of free-standing films of fine grains. Yellow marks the visible range.

### Error bars

Each value was found again on each mesh alone. Its error bar is their standard deviation. The meshes are close to each other, and all have the same count along a₃, so that covers only part of the sampling's error, and not the smearing, the functional or the assumed damping. Every mesh has the carriers' plasma energies, whose own error is left out.

|  | Value | 15×9×2 | 16×9×2 | 17×10×2 | ± |
| --- | --- | --- | --- | --- | --- |
| Plasma edge along x, where ε₁ first rises through zero (eV) | 1.75 | 1.75 | 1.76 | 1.75 | 0.01 |
| Plasma edge along y, where ε₁ first rises through zero (eV) | 0.16 | 0.16 | 0.16 | 0.16 | 0.00 |
| Reflectance at 193 nm (%) | 14.9 | 15.0 | 14.9 | 14.9 | 0.1 |
| Reflectance at 450 nm (%) | 19.9 | 20.1 | 19.8 | 19.8 | 0.2 |
| Reflectance at 589 nm (%) | 20.3 | 20.2 | 20.1 | 20.4 | 0.2 |
| Reflectance at 1550 nm (%) | 39.4 | 39.4 | 39.4 | 39.5 | 0.1 |

### Limits

n, k, α, the loss function and the films use the plain mean of ε, which is rough wherever ε₁ has unlike signs along the axes.
